# Piezoelectricity, polarisation and second harmonics: Ba5Mg4Br18, polymorph S1

The nominal charges in Ba5Mg4Br18 are Ba +2, Mg +2 and Br -1.

## Strained cells

The point group 1 has no inversion centre, so a strain can polarise the crystal. The relaxed cell was strained in each of the six ways, in both senses, with the atoms held at their fractional places. Each cell gave its polarisation as a Berry phase, its stress and its forces, in r²SCAN+rVV10 in our DFT code, on a mesh of 4×4×2 k-points. Shears are engineering strains, and a positive stress is a tension. The phases are along the cell's three vectors, in cycles, and only their changes mean anything. For each cell our DFT code printed the axis, the mesh, and the electronic, ionic and total phases, and returned the stress in GPa, as xx, yy, zz, yz, xz and xy, and the forces in eV/Å:

```
strain xx +1%
b1 4×4×2 0.58033482 100.34292004 100.92325485
b2 4×4×2 0.75182594 99.58595170 100.33777764
b3 4×4×2 -0.25626215 105.40963009 105.15336795
stress 0.5243 0.2150 0.2211 0.0068 -0.0010 -0.0091
Mg1 0.00127 -0.00010 0.00271
Mg2 0.00889 -0.00521 -0.00771
Mg3 0.02514 0.01405 -0.00469
Mg4 -0.00028 -0.01535 -0.00479
Br1 -0.03608 -0.02334 0.00091
Br2 0.01031 0.00226 -0.02753
Br3 -0.01362 -0.00660 0.03322
Br4 0.05018 -0.01339 -0.00076
Br5 0.03752 -0.01418 0.00432
Br6 -0.00696 0.02433 -0.00356
Br7 -0.06421 -0.01626 -0.01196
Br8 0.00786 -0.00899 0.00068
Br9 -0.05521 0.01103 -0.00745
Br10 0.01673 0.02742 0.01686
Br11 0.01709 0.01214 -0.00685
Br12 -0.02730 0.00069 0.02512
Br13 -0.01170 -0.01435 0.00283
Br14 0.03323 -0.00155 -0.01385
Br15 0.01893 0.00132 -0.02270
Br16 -0.01296 0.00306 0.02390
Br17 0.03489 0.01058 0.00004
Br18 -0.01133 0.00290 0.00280
Ba1 0.03076 -0.00522 0.02323
Ba2 -0.02683 -0.00309 -0.00178
Ba3 0.03679 -0.00012 0.01303
Ba4 -0.03161 0.00262 -0.00765
Ba5 -0.03149 0.01534 -0.02836

strain xx -1%
b1 4×4×2 0.58081610 100.34292004 100.92373614
b2 4×4×2 0.75427910 99.58595170 100.34023080
b3 4×4×2 -0.25668097 105.40963009 105.15294912
stress -0.5650 -0.2267 -0.2297 -0.0054 0.0032 0.0072
Mg1 -0.00074 0.00106 -0.00187
Mg2 -0.00944 0.00275 0.00396
Mg3 -0.02822 -0.01706 -0.00055
Mg4 -0.00223 0.02092 0.00744
Br1 0.03931 0.02552 0.00121
Br2 -0.01527 -0.00043 0.02518
Br3 0.01762 0.00881 -0.03270
Br4 -0.05463 0.01411 0.00002
Br5 -0.03598 0.01342 -0.00399
Br6 0.00698 -0.02662 0.00167
Br7 0.06890 0.01583 0.00851
Br8 -0.00847 0.01122 0.00130
Br9 0.05923 -0.01220 0.00767
Br10 -0.01785 -0.02932 -0.02133
Br11 -0.01700 -0.01213 0.00669
Br12 0.03286 -0.00263 -0.02247
Br13 0.01104 0.01553 -0.00228
Br14 -0.03733 0.00423 0.01390
Br15 -0.02181 -0.00305 0.02458
Br16 0.01633 -0.00222 -0.02718
Br17 -0.03797 -0.01143 0.00346
Br18 0.00905 -0.00342 0.00007
Ba1 -0.03379 0.00417 -0.01665
Ba2 0.03027 0.00187 0.00873
Ba3 -0.04325 0.00177 -0.01675
Ba4 0.03672 -0.00271 0.00139
Ba5 0.03565 -0.01798 0.02999

strain yy +1%
b1 4×4×2 0.58156078 100.34292004 100.92448082
b2 4×4×2 0.75475417 99.58595170 100.34070587
b3 4×4×2 -0.25701771 105.40963009 105.15261238
stress 0.2156 0.5465 0.2486 0.0062 0.0054 0.0111
Mg1 -0.00171 -0.00730 -0.00375
Mg2 0.01469 -0.01032 -0.01324
Mg3 0.00748 -0.01693 0.00072
Mg4 -0.00252 0.00372 -0.00078
Br1 -0.00807 -0.06241 -0.00284
Br2 -0.00974 0.03058 -0.01176
Br3 0.00157 0.01381 0.01899
Br4 0.00921 -0.04097 0.01148
Br5 0.02157 -0.04202 0.00873
Br6 -0.00690 0.03516 -0.01396
Br7 -0.02105 -0.04701 -0.02181
Br8 0.01468 -0.02234 0.01414
Br9 -0.00765 0.04469 -0.01604
Br10 0.02439 0.03462 -0.01804
Br11 0.02417 0.03210 0.01065
Br12 0.01729 -0.04120 0.02492
Br13 -0.01729 -0.02307 -0.01307
Br14 -0.00270 0.05962 -0.01598
Br15 -0.01794 -0.03925 -0.01516
Br16 0.00651 0.03756 0.01998
Br17 -0.00426 0.03782 0.00750
Br18 -0.01622 0.05078 -0.00563
Ba1 -0.01332 -0.01511 0.00177
Ba2 0.00968 -0.03607 0.00888
Ba3 -0.00958 0.02209 -0.00668
Ba4 0.00697 0.02478 -0.00135
Ba5 -0.01924 -0.02333 0.03235

strain yy -1%
b1 4×4×2 0.57959564 100.34292004 100.92251568
b2 4×4×2 0.75128876 99.58595170 100.33724046
b3 4×4×2 -0.25591958 105.40963009 105.15371051
stress -0.2261 -0.5904 -0.2591 -0.0063 -0.0053 -0.0124
Mg1 0.00278 0.00850 0.00452
Mg2 -0.01500 0.00860 0.00907
Mg3 -0.00794 0.01979 -0.00607
Mg4 0.00275 0.00139 0.00299
Br1 0.00664 0.06751 0.00676
Br2 0.00989 -0.03513 0.00953
Br3 -0.00316 -0.01715 -0.01690
Br4 -0.00978 0.04246 -0.01423
Br5 -0.02119 0.04439 -0.00836
Br6 0.00825 -0.03831 0.01377
Br7 0.02138 0.04762 0.02023
Br8 -0.01787 0.02652 -0.01294
Br9 0.00738 -0.04705 0.01856
Br10 -0.02407 -0.03648 0.01425
Br11 -0.02675 -0.03440 -0.01260
Br12 -0.01946 0.04743 -0.02245
Br13 0.01904 0.02532 0.01521
Br14 0.00487 -0.06695 0.01506
Br15 0.02198 0.04533 0.01703
Br16 -0.00906 -0.04432 -0.02360
Br17 0.00513 -0.03989 -0.00639
Br18 0.01791 -0.05518 0.00904
Ba1 0.01512 0.01877 0.00589
Ba2 -0.01042 0.04038 -0.00285
Ba3 0.00832 -0.02571 0.00377
Ba4 -0.00645 -0.02983 -0.00545
Ba5 0.01971 0.02642 -0.03381

strain zz +1%
b1 4×4×2 0.58022841 100.34292004 100.92314845
b2 4×4×2 0.75304243 99.58595170 100.33899413
b3 4×4×2 -0.25639633 105.40963009 105.15323377
stress 0.2204 0.2477 0.5787 0.0082 -0.0143 0.0023
Mg1 0.00459 0.00058 0.02478
Mg2 -0.01523 0.00211 0.00215
Mg3 -0.00995 0.00006 -0.04389
Mg4 -0.00839 0.00939 -0.00575
Br1 -0.01501 -0.01547 -0.00137
Br2 -0.00750 0.00496 -0.07543
Br3 0.00272 -0.01200 0.07349
Br4 0.01358 -0.02132 0.00082
Br5 0.03854 -0.02165 0.04950
Br6 0.01114 0.00528 -0.00578
Br7 -0.02244 -0.00570 -0.02932
Br8 0.01060 -0.00841 -0.01535
Br9 -0.02236 0.01768 -0.02346
Br10 -0.03470 0.02557 0.01028
Br11 0.01489 0.00406 -0.00834
Br12 0.00542 0.00005 0.06045
Br13 -0.00725 -0.00597 -0.00403
Br14 -0.00682 0.01783 -0.04235
Br15 -0.00674 0.00055 -0.06673
Br16 0.00623 -0.00420 0.06101
Br17 0.01449 0.02347 -0.01816
Br18 -0.00156 0.00685 0.00678
Ba1 -0.00453 -0.00127 0.02654
Ba2 0.01345 0.00938 0.00699
Ba3 -0.01972 -0.01142 0.02081
Ba4 0.01917 -0.01270 0.02036
Ba5 0.02737 -0.00772 -0.02400

strain zz -1%
b1 4×4×2 0.58092255 100.34292004 100.92384258
b2 4×4×2 0.75300611 99.58595170 100.33895781
b3 4×4×2 -0.25654315 105.40963009 105.15308694
stress -0.2305 -0.2601 -0.6293 -0.0058 0.0103 -0.0039
Mg1 -0.00446 0.00024 -0.02598
Mg2 0.01627 -0.00468 -0.00876
Mg3 0.01124 -0.00118 0.04319
Mg4 0.00872 -0.00431 0.00823
Br1 0.01447 0.01703 0.00274
Br2 0.00768 -0.00411 0.08257
Br3 -0.00506 0.01357 -0.07775
Br4 -0.01281 0.02257 -0.00059
Br5 -0.04020 0.01998 -0.05559
Br6 -0.01331 -0.00589 0.00297
Br7 0.02260 0.00400 0.02719
Br8 -0.01261 0.00864 0.02048
Br9 0.02223 -0.01881 0.02415
Br10 0.04058 -0.02759 -0.01417
Br11 -0.01602 -0.00186 0.00942
Br12 -0.00629 -0.00074 -0.06525
Br13 0.00761 0.00478 0.00357
Br14 0.00772 -0.01856 0.04984
Br15 0.00999 -0.00105 0.07685
Br16 -0.00789 0.00455 -0.07229
Br17 -0.01290 -0.02498 0.02414
Br18 0.00133 -0.00629 -0.00605
Ba1 0.00484 0.00184 -0.02068
Ba2 -0.01432 -0.00992 0.00023
Ba3 0.01809 0.01214 -0.02593
Ba4 -0.01867 0.01185 -0.02845
Ba5 -0.02879 0.00879 0.02594

strain yz +2%
b1 4×4×2 0.58123513 100.34292004 100.92415516
b2 4×4×2 0.74932345 99.58595170 100.33527515
b3 4×4×2 -0.25568722 105.40963009 105.15394287
stress 0.0072 0.0001 -0.0013 0.4280 0.0031 0.0100
Mg1 0.00224 -0.00206 -0.00075
Mg2 0.00307 -0.01598 0.00382
Mg3 -0.01905 -0.01972 0.00402
Mg4 -0.00285 -0.01685 0.01873
Br1 0.00922 -0.00133 -0.02940
Br2 0.00362 -0.02494 0.00501
Br3 0.01181 0.03521 -0.02661
Br4 0.01026 0.02328 -0.04457
Br5 -0.00825 0.01659 -0.03045
Br6 -0.01818 -0.01738 0.00786
Br7 0.02240 -0.03302 -0.00391
Br8 0.00475 0.01072 -0.00688
Br9 -0.02941 -0.03421 0.03519
Br10 0.00095 -0.03467 0.03513
Br11 -0.00450 0.01732 -0.00456
Br12 -0.00428 0.03923 0.01081
Br13 0.01487 -0.01820 -0.00070
Br14 -0.00169 -0.02109 0.03223
Br15 0.00959 -0.02925 0.00870
Br16 0.01159 0.04137 -0.01210
Br17 -0.02012 0.01601 0.04530
Br18 -0.00299 0.00584 0.00593
Ba1 -0.00768 -0.01125 0.00581
Ba2 -0.01160 0.01353 0.02321
Ba3 0.01886 -0.00690 -0.03243
Ba4 0.00824 0.00671 -0.03165
Ba5 -0.00087 0.06105 -0.01771

strain yz -2%
b1 4×4×2 0.57991887 100.34292004 100.92283891
b2 4×4×2 0.75681447 99.58595170 100.34276617
b3 4×4×2 -0.25723433 105.40963009 105.15239576
stress -0.0173 -0.0247 -0.0294 -0.4280 -0.0030 -0.0103
Mg1 -0.00152 0.00295 0.00194
Mg2 -0.00234 0.01379 -0.00776
Mg3 0.01931 0.01776 -0.01100
Mg4 0.00142 0.01997 -0.01718
Br1 -0.01098 0.00326 0.03371
Br2 -0.00523 0.02453 -0.00846
Br3 -0.01129 -0.03526 0.02854
Br4 -0.00996 -0.02196 0.03944
Br5 0.00910 -0.01655 0.03095
Br6 0.01846 0.02006 -0.00748
Br7 -0.02250 0.03103 0.00498
Br8 -0.00739 -0.01052 0.00788
Br9 0.02838 0.03201 -0.03052
Br10 0.00050 0.03501 -0.03416
Br11 0.00232 -0.01416 0.00199
Br12 0.00410 -0.04040 -0.00844
Br13 -0.01381 0.01592 0.00342
Br14 0.00298 0.01924 -0.03246
Br15 -0.00767 0.02848 -0.00730
Br16 -0.01131 -0.04107 0.00879
Br17 0.02184 -0.01895 -0.04373
Br18 0.00473 -0.00377 -0.00338
Ba1 0.01463 0.00676 0.00118
Ba2 0.00479 -0.01727 -0.01773
Ba3 -0.01343 0.01338 0.02950
Ba4 -0.01426 -0.00170 0.02321
Ba5 -0.00089 -0.06252 0.01406

strain xz +2%
b1 4×4×2 0.58067107 100.34292004 100.92359110
b2 4×4×2 0.75386365 99.58595170 100.33981536
b3 4×4×2 -0.25616481 105.40963009 105.15346528
stress -0.0135 0.0054 -0.0407 0.0042 0.3733 0.0080
Mg1 -0.00152 0.00437 0.01335
Mg2 -0.01929 -0.00141 -0.01076
Mg3 -0.00133 -0.00554 -0.01776
Mg4 0.00372 -0.00757 -0.00658
Br1 0.00242 0.01391 -0.02727
Br2 -0.03809 0.00474 -0.02691
Br3 0.05674 0.00851 0.01162
Br4 -0.00389 0.01204 0.01871
Br5 0.00422 -0.01068 0.06434
Br6 -0.00667 -0.01256 0.02106
Br7 -0.00941 0.02073 -0.03998
Br8 0.00079 0.00211 0.01877
Br9 -0.00800 -0.03021 -0.03987
Br10 0.02800 -0.01280 -0.07372
Br11 -0.01478 -0.00460 0.02986
Br12 0.03541 -0.00684 0.01991
Br13 0.00873 0.01337 -0.01467
Br14 -0.02858 0.00734 -0.01226
Br15 -0.03089 0.00819 -0.02680
Br16 0.03659 0.01187 0.01598
Br17 0.00294 -0.02191 0.02011
Br18 0.00239 -0.00790 -0.00756
Ba1 0.02654 -0.01189 -0.00021
Ba2 -0.00932 -0.00071 0.03480
Ba3 0.02733 0.01844 -0.02672
Ba4 -0.00725 0.00930 0.02423
Ba5 -0.05683 -0.00032 0.03835

strain xz -2%
b1 4×4×2 0.58054985 100.34292004 100.92346989
b2 4×4×2 0.75216182 99.58595170 100.33811352
b3 4×4×2 -0.25677328 105.40963009 105.15285681
stress -0.0053 -0.0160 0.0089 -0.0019 -0.3733 -0.0092
Mg1 0.00262 -0.00365 -0.01323
Mg2 0.02135 -0.00183 0.00951
Mg3 0.00137 0.00361 0.01204
Mg4 -0.00495 0.01346 0.00976
Br1 -0.00132 -0.01202 0.02872
Br2 0.03937 -0.00358 0.02703
Br3 -0.05817 -0.00603 -0.01568
Br4 0.00169 -0.01167 -0.01973
Br5 -0.00524 0.00898 -0.06659
Br6 0.00177 0.01092 -0.02165
Br7 0.01188 -0.02247 0.04038
Br8 -0.00048 -0.00049 -0.01596
Br9 0.01044 0.02960 0.04259
Br10 -0.01841 0.00897 0.06348
Br11 0.01464 0.00685 -0.02961
Br12 -0.03755 0.00595 -0.01855
Br13 -0.01023 -0.01359 0.01527
Br14 0.03148 -0.00742 0.01327
Br15 0.03489 -0.00910 0.03100
Br16 -0.03994 -0.01212 -0.02027
Br17 -0.00417 0.02135 -0.01599
Br18 -0.00382 0.00885 0.00993
Ba1 -0.02365 0.01569 0.00325
Ba2 0.00659 0.00216 -0.02866
Ba3 -0.02491 -0.02090 0.01951
Ba4 0.00447 -0.01372 -0.03260
Ba5 0.05025 0.00219 -0.02723

strain xy +2%
b1 4×4×2 0.57969103 100.34292004 100.92261107
b2 4×4×2 0.75370056 99.58595170 100.33965226
b3 4×4×2 -0.25634441 105.40963009 105.15328568
stress -0.0304 0.0072 -0.0003 0.0113 0.0093 0.3659
Mg1 -0.00038 -0.00536 0.00517
Mg2 -0.00405 0.01578 -0.00438
Mg3 0.04578 0.02725 -0.01888
Mg4 -0.03183 -0.02749 -0.02937
Br1 -0.03263 -0.00998 0.01624
Br2 -0.00219 -0.02599 0.00576
Br3 -0.02962 0.00894 0.01631
Br4 -0.02487 0.01790 0.00685
Br5 -0.03176 0.04052 -0.00425
Br6 0.04991 0.00285 -0.00924
Br7 -0.02382 -0.03175 0.02016
Br8 -0.02647 0.03292 0.00301
Br9 0.02025 -0.01585 -0.02927
Br10 0.05717 0.04322 0.00078
Br11 0.02948 0.03843 -0.00166
Br12 0.01084 0.04017 -0.00722
Br13 -0.03432 -0.02181 0.01178
Br14 -0.02660 -0.01258 0.00434
Br15 0.00956 -0.04218 0.00662
Br16 -0.00059 0.02671 0.01566
Br17 0.00827 -0.00752 -0.01738
Br18 0.01925 -0.03801 -0.00438
Ba1 -0.00857 -0.02557 0.00000
Ba2 -0.01041 0.01593 -0.00804
Ba3 -0.00247 -0.01415 0.01329
Ba4 0.00622 0.00853 0.01062
Ba5 0.03384 -0.04091 -0.00252

strain xy -2%
b1 4×4×2 0.58142286 100.34292004 100.92434290
b2 4×4×2 0.75232325 99.58595170 100.33827496
b3 4×4×2 -0.25654422 105.40963009 105.15308587
stress 0.0021 -0.0398 -0.0127 -0.0089 -0.0078 -0.3673
Mg1 0.00148 0.00693 -0.00434
Mg2 0.00351 -0.01605 0.00075
Mg3 -0.04739 -0.03161 0.01265
Mg4 0.03281 0.03660 0.03121
Br1 0.03430 0.01545 -0.01285
Br2 0.00147 0.02681 -0.00691
Br3 0.03203 -0.00810 -0.01648
Br4 0.01905 -0.01425 -0.00904
Br5 0.03133 -0.03831 0.00460
Br6 -0.04800 -0.00649 0.00998
Br7 0.02930 0.03321 -0.02178
Br8 0.02466 -0.02798 -0.00221
Br9 -0.01506 0.01147 0.03142
Br10 -0.06320 -0.05260 -0.00415
Br11 -0.03174 -0.04121 -0.00007
Br12 -0.00970 -0.04028 0.00908
Br13 0.03524 0.02521 -0.00988
Br14 0.02215 0.01259 -0.00247
Br15 -0.00908 0.04234 -0.00385
Br16 0.00080 -0.02771 -0.01977
Br17 -0.01134 0.00475 0.01922
Br18 -0.01785 0.03329 0.00812
Ba1 0.01041 0.02699 0.00661
Ba2 0.00814 -0.01316 0.01420
Ba3 0.00192 0.01198 -0.01715
Ba4 -0.00591 -0.01228 -0.01721
Ba5 -0.02935 0.04242 0.00032
```

A change of one cycle is a polarisation of one electron's charge times that vector over the volume. For the strain yz the phases change by 0.00132, -0.00749, 0.00155 over 4%. Multiplying by the unstrained vectors, dividing by 856.38 Å³ and by the strain, and taking 1 e/Å² as 16.022 C/m² gives 0.006, -0.026, 0.011 C/m² along x, y and z. Here and below a 3×6 matrix has the polarisation along x, y and z as rows and the strains xx, yy, zz, yz, xz and xy as columns. With the atoms held, and averaged over the symmetry, the piezoelectric tensor e in C/m² is:

```
-0.002   0.010  -0.004   0.006   0.001  -0.005
-0.017   0.023   0.001  -0.026   0.007   0.006
 0.006  -0.015   0.002   0.011   0.004   0.001
```

Real atoms don't stay put. The strain's forces on them, Λ, shift them by Φ⁻¹Λ, where Φ is the force constants, and the Born charges turn those shifts into a polarisation. The shifts, in Å for a strain of 1, are the following for one atom of each site, along x, y and z:

| Site | xx | yy | zz | yz | xz | xy |
| --- | --- | --- | --- | --- | --- | --- |
| Mg1 | 0.10 0.21 0.06 | 0.43 0.27 0.22 | 0.13 -0.12 0.44 | 0.31 -0.17 0.06 | -0.19 -0.14 0.04 | -0.13 0.14 0.07 |
| Mg2 | 0.52 -1.36 -0.07 | 0.20 -1.66 -0.09 | -0.38 -1.27 -0.11 | -0.14 1.50 -0.76 | 0.08 0.08 -0.17 | -0.39 -0.78 0.29 |
| Mg3 | 1.16 0.27 0.18 | 0.19 -0.57 -0.05 | -0.95 -0.71 -0.19 | -0.09 0.79 -0.48 | 1.05 0.14 0.25 | 0.73 0.05 -0.45 |
| Mg4 | -0.10 0.26 -0.23 | -0.13 1.27 -0.54 | -0.03 1.42 -0.08 | -0.84 -1.79 0.86 | 0.03 -0.32 -0.15 | 0.07 0.43 -0.36 |
| Br1 | -1.00 -1.28 -0.41 | -0.35 -2.62 -0.69 | -0.64 -1.05 -0.35 | -0.44 0.99 -2.28 | 0.30 0.11 -0.72 | -0.77 -0.79 0.81 |
| Br2 | 1.11 1.04 -0.17 | 1.31 2.64 0.17 | 0.80 1.14 -1.45 | -0.03 -1.67 0.20 | -1.17 -0.40 -0.20 | -0.13 -0.44 0.11 |
| Br3 | -0.27 -0.44 0.48 | -0.33 -0.29 0.06 | -0.28 -1.19 1.53 | -0.59 2.17 -0.63 | 1.69 -0.61 -0.27 | -0.48 0.22 0.20 |
| Br4 | 1.69 0.19 0.35 | -0.25 -1.83 0.26 | 0.18 -0.18 -0.05 | 0.45 0.00 -0.38 | -0.19 0.28 0.32 | -0.71 0.47 0.34 |
| Br5 | 0.88 0.13 0.28 | 0.54 -0.40 -0.12 | 0.78 1.10 0.93 | 0.08 -1.03 -0.86 | -0.21 -0.30 1.23 | -0.63 1.11 0.22 |
| Br6 | -0.63 0.94 -0.84 | -1.59 1.52 -0.44 | -0.47 0.61 0.19 | 0.00 -1.13 0.13 | 0.29 0.06 0.71 | 1.60 0.19 -0.21 |
| Br7 | -2.10 0.99 -1.68 | -0.06 -0.63 -1.50 | -0.44 1.84 -2.13 | 0.62 -3.17 2.26 | -0.29 0.52 -1.03 | -0.35 -0.17 0.26 |
| Br8 | 0.69 -1.00 0.81 | 1.69 -2.10 1.55 | -0.12 -0.50 -0.10 | 0.48 1.18 -0.56 | -0.24 0.08 -0.14 | -0.73 -0.15 -0.01 |
| Br9 | -1.71 -0.12 -0.45 | 0.81 2.03 -0.37 | 0.11 -0.08 -0.18 | -0.08 -0.47 0.34 | -0.16 -0.26 -0.76 | 0.14 -0.51 -0.44 |
| Br10 | -0.22 1.73 1.83 | -1.27 4.14 0.78 | -1.60 2.96 0.00 | 0.71 -3.85 0.27 | 0.06 -0.63 -0.98 | 1.26 0.56 -0.40 |
| Br11 | 0.05 0.47 0.48 | 1.92 1.12 1.50 | 0.48 -0.35 0.00 | -0.12 -0.27 0.09 | -0.60 -0.03 0.45 | 0.35 0.82 -0.04 |
| Br12 | -0.97 -0.22 0.39 | -0.30 -1.81 0.21 | -0.22 -0.52 2.42 | 0.49 1.29 0.04 | 0.83 0.13 0.32 | 0.33 1.02 -0.05 |
| Br13 | 0.18 -0.22 -0.47 | -1.10 -0.70 -1.23 | 0.36 0.07 0.35 | 0.82 -0.07 0.24 | 0.37 0.03 -0.13 | -0.92 -0.24 0.20 |
| Br14 | 1.35 0.79 -0.10 | 1.41 2.11 0.05 | 1.25 0.47 -1.94 | -2.30 -0.52 1.49 | -0.82 -0.33 -0.23 | 0.42 -0.16 -0.39 |
| Br15 | 1.54 -0.96 -0.54 | 1.38 -2.45 -0.21 | 0.87 -0.93 -2.21 | 0.58 0.05 -0.73 | -0.90 0.79 -0.31 | 0.22 -1.36 0.15 |
| Br16 | -1.55 0.43 0.23 | -1.34 2.06 -0.44 | -0.76 1.04 1.63 | 0.10 0.16 0.86 | 0.54 0.41 0.18 | -0.28 1.35 0.04 |
| Br17 | 1.58 -0.18 0.45 | -0.81 1.43 0.75 | -0.11 -0.38 -0.22 | -0.49 1.48 0.07 | -0.16 -0.19 0.09 | 0.07 -0.19 -0.13 |
| Br18 | 0.10 -1.24 -0.30 | -1.61 -0.51 -1.39 | 0.40 -1.34 -0.24 | -0.80 1.37 0.25 | -0.11 -0.42 0.78 | 0.02 -1.03 -0.25 |
| Ba1 | 1.45 0.43 0.65 | -0.87 -0.57 -0.74 | -0.80 0.48 0.26 | 0.40 -1.21 0.25 | 0.56 -0.06 -0.30 | 0.09 -0.03 -0.23 |
| Ba2 | -1.93 0.38 -1.03 | 0.83 -0.58 0.70 | 0.55 0.99 -0.22 | 1.06 -0.55 0.91 | -0.94 0.66 0.88 | -0.10 0.90 0.32 |
| Ba3 | 1.35 -0.45 0.79 | -0.24 0.34 -1.09 | -0.85 -0.63 0.34 | 0.07 0.19 -0.40 | 0.92 0.21 -0.47 | -0.33 -0.73 0.10 |
| Ba4 | -1.42 -0.15 -0.63 | 0.82 0.61 1.40 | 1.23 -0.81 0.98 | 0.20 0.87 -0.24 | -0.40 -0.10 0.50 | -0.36 0.29 -0.08 |
| Ba5 | -1.84 -0.64 -0.04 | -1.28 -2.81 1.24 | 0.50 -2.07 0.44 | -0.44 3.88 -0.99 | -0.34 0.30 0.09 | 1.03 -0.97 -0.08 |

They add this to e, in C/m²:

```
-0.039  -0.005  -0.018   0.037   0.053   0.037
-0.038  -0.191  -0.136   0.201   0.029  -0.036
-0.030   0.071   0.125  -0.062   0.038  -0.023
```

So the whole tensor is:

```
-0.041   0.005  -0.022   0.043   0.054   0.032
-0.055  -0.168  -0.135   0.175   0.036  -0.031
-0.024   0.056   0.127  -0.051   0.042  -0.022
```

Its largest entry has a size of 0.18 ± 0.01 C/m². Worked out again, it changes by 0.001 with every frequency raised by 0.23%, as the tests moved the first frozen mode, with its noise added in quadrature. With the field's response in HSE06 instead it is 0.18 C/m², which the error bar leaves out.

The same shifts lower the elastic constants by ΛᵀΦ⁻¹Λ/V, from a mean of 57.2 GPa for C₁₁, C₂₂ and C₃₃ with the atoms held to 32.6. At zero field, in GPa, they are:

```
33.2  16.2  17.2   2.3   0.3  -1.1
16.2  26.3  18.8   4.3   2.1   0.9
17.2  18.8  38.2   5.5  -2.5   0.1
 2.3   4.3   5.5  12.0   0.3   1.0
 0.3   2.1  -2.5   0.3  11.9   1.1
-1.1   0.9   0.1   1.0   1.1  11.0
```

The response to a stress is d = e C⁻¹, in pC/N:

```
-1.45   0.32  -0.35   3.64   4.20   1.95
 2.88  -9.65  -2.53  18.93   3.98  -3.76
-3.99   1.21   5.77  -6.51   5.03  -2.51
```

Over all directions, the largest longitudinal coefficient, the charge on two faces for a force across them, is 16.7 ± 0.3 pC/N, along (-0.06, -0.83, 0.56). Worked out again, it changes by 0.26 with every frequency raised by 0.23%, as the tests moved the first frozen mode, with its noise added in quadrature; by 0.01 with the Born charges raised by the program's estimate of their error. In quadrature those give 0.26. With the field's response in HSE06 instead it is 16.7 pC/N, which the error bar leaves out. The strained cells' mesh, cutoff and step weren't tested, and aren't in these error bars. In Kelvin's form, which doubles the shear constants, the lowest eigenvalue of the elastic constants is 10.3 GPa.

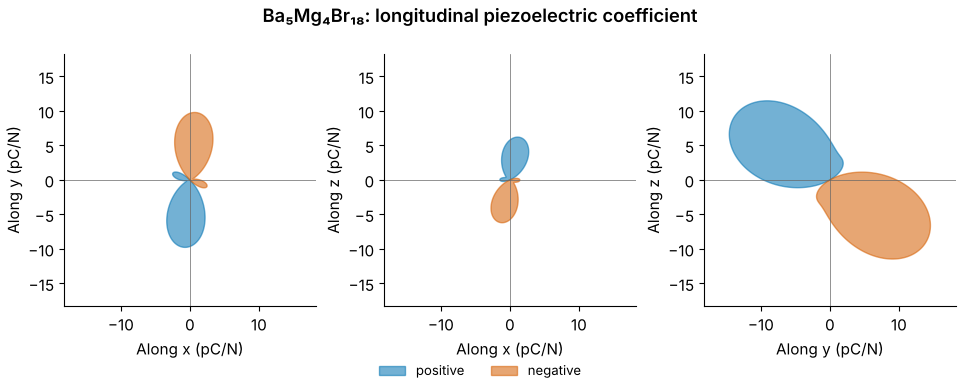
The longitudinal piezoelectric coefficient of polymorph S1 of Ba5Mg4Br18 in the three Cartesian planes. The distance from the centre is its size along that direction, and the colour its sign. A plane that looks empty has almost none.

## Polarisation

The point group 1 is polar. A polarisation has a meaning only against a non-polar reference, and the nearest centrosymmetric arrangement that was found in this cell needs an atom to move by 1.65 Å, so none is given.

## Second harmonics

Third-order perturbation theory in r²SCAN gives the electrons' static second-order susceptibility, half of which is the second-harmonic tensor. In pm/V, with the harmonic's polarisation as rows and the pump's pairs xx, yy, zz, yz, xz and xy as columns, it returned the susceptibility:

```
-0.2047  -0.3333   0.2403  -0.1459  -0.2955   0.4682
 0.4682  -0.6055  -0.3751   0.9961  -0.1459  -0.3333
-0.2955   0.9961  -0.8993  -0.3751   0.2403  -0.1459
```

Halved and averaged over the symmetry, that is:

```
-0.102  -0.167   0.120  -0.073  -0.148   0.234
 0.234  -0.303  -0.188   0.498  -0.073  -0.167
-0.148   0.498  -0.450  -0.188   0.120  -0.073
```

The largest static second-harmonic coefficient is d₂₄ = 0.4980 ± 0.0006 pm/V, and the root mean square for a powder is 0.436. That error bar is the program's own estimate, and leaves out the cutoff and the relaxation's tolerance, which can matter more. These are the limits at long wavelength. The indices' dispersion, which decides whether the phases can be matched, isn't included.

The error bars are numerical, and rounded up. They leave out the functional's own error, which is usually the larger, and all effects of temperature.

These are this log's own runs. The modes and the unstrained crystal's tensors are from those of the earlier logs, whose wall times name their builds.

```
Our DFT code, r²SCAN+rVV10, the stress and forces of a strained cell: 27 atoms (P1 at rest), 4×4×2 k-points, 500 eV, 11 s (median of 12 runs) on one NVIDIA H100 GPU
```

## Limits

All values are at 0 K, for a single domain.
